# Photoelasticity: Ca2GaBr3O10, polymorph S15

The nominal charges in Ca2GaBr3O10 are Ca +2, Ga +1, Br +5 and O -2.

The modes are from r²SCAN+rVV10, and the response to a field from HSE06, in our DFT code. The log of the vibrations tells of the spins. In the relaxation for the vibrations an atom moved by 0.73 Å, so this structure differs from the one that VASP relaxed.

A strain changes the refractive indices. The photoelastic tensor p is the slope of the inverse of ε∞ against the strain.

The relaxed cell was strained in each of the six ways, in both senses, with the atoms held at their fractional places. The stress in GPa, positive in tension, and the forces in eV/Å are from r²SCAN+rVV10 on a mesh of 5×4×2 k-points. ε∞ is from HSE06 on a mesh of 3×2×1. Shears are engineering strains, and tensors are listed as xx, yy, zz, yz, xz and xy. Our DFT code returned:

```
strain xx +1%
stress 0.7305 0.3363 0.2376 -0.0290 -0.0245 -0.0019
ε∞ 2.440843 2.538503 2.277088 0.007199 -0.013581 -0.010536
O1 0.00090 -0.00136 0.00193
O2 0.03669 -0.06904 -0.07248
O3 0.01373 -0.06009 -0.03850
O4 -0.09115 0.15072 -0.08777
O5 0.00033 -0.00216 0.00396
O6 0.00046 0.00052 0.00328
O7 0.00021 0.00210 0.00234
O8 -0.15456 -0.16769 0.15582
O9 0.09067 -0.14622 0.08700
O10 -0.01951 0.05681 0.04311
O11 0.00085 -0.00113 -0.00394
O12 -0.03774 0.07318 0.07062
O13 0.15121 0.16440 -0.15923
O14 -0.00008 -0.00201 -0.00006
O15 0.00009 -0.00169 0.00055
O16 0.00048 -0.00057 -0.00180
O17 0.09798 -0.00161 -0.05351
O18 -0.02958 0.02578 -0.01654
O19 0.09912 0.00264 -0.05248
O20 -0.03140 -0.02653 -0.01599
Ca1 0.02292 0.00055 -0.01061
Ca2 -0.02239 0.00198 -0.04927
Ca3 0.03577 -0.00084 0.05064
Ca4 -0.02247 -0.00259 -0.04861
Ga1 -0.05784 -0.07944 0.12203
Ga2 -0.05950 0.07942 0.12469
Br1 -0.00238 0.00206 0.00102
Br2 -0.01801 0.00043 -0.02551
Br3 0.00262 -0.00389 -0.01648
Br4 0.00265 0.00350 -0.01856
Br5 -0.00141 0.00279 0.00362
Br6 -0.00865 0.00004 0.00068

strain xx -1%
stress -0.7859 -0.3653 -0.2611 0.0292 0.0272 0.0029
ε∞ 2.453214 2.558183 2.296215 0.006721 -0.012845 -0.010704
O1 -0.00092 0.00024 -0.00117
O2 -0.03790 0.07247 0.07624
O3 -0.01368 0.06230 0.03995
O4 0.09100 -0.15379 0.08935
O5 -0.00023 0.00566 -0.00193
O6 -0.00049 -0.00206 -0.00257
O7 -0.00006 0.00211 -0.00013
O8 0.15583 0.17243 -0.16005
O9 -0.09066 0.14891 -0.08818
O10 0.01961 -0.05865 -0.04447
O11 -0.00098 0.00269 0.00349
O12 0.03894 -0.07702 -0.07428
O13 -0.15222 -0.16867 0.16370
O14 0.00001 -0.00235 -0.00231
O15 -0.00031 -0.00134 -0.00306
O16 -0.00059 0.00197 0.00078
O17 -0.11036 0.00444 0.06076
O18 0.02875 -0.02764 0.01675
O19 -0.11116 -0.00572 0.05910
O20 0.03087 0.02842 0.01645
Ca1 -0.02420 -0.00056 0.00843
Ca2 0.02348 -0.00208 0.05095
Ca3 -0.03864 0.00092 -0.05626
Ca4 0.02335 0.00286 0.05021
Ga1 0.06996 0.08898 -0.13194
Ga2 0.07215 -0.08901 -0.13455
Br1 0.00219 -0.00251 -0.00147
Br2 0.01940 -0.00042 0.02880
Br3 -0.00269 0.00384 0.01844
Br4 -0.00264 -0.00343 0.02067
Br5 0.00139 -0.00281 -0.00407
Br6 0.01082 -0.00013 0.00234

strain yy +1%
stress 0.3383 1.4539 0.6055 0.0385 -0.0187 -0.0775
ε∞ 2.439911 2.545650 2.280240 0.006783 -0.012614 -0.010804
O1 -0.01624 0.48675 -0.34009
O2 0.13540 -0.26062 -0.26056
O3 0.15379 -0.42782 -0.29781
O4 -0.23806 0.38704 -0.23385
O5 -0.03009 -0.44137 -0.33782
O6 0.00465 0.43490 -0.34051
O7 -0.01328 -0.61204 -0.31863
O8 -0.17912 -0.19717 0.18381
O9 0.23817 -0.39174 0.23424
O10 -0.15764 0.43199 0.29793
O11 0.01490 -0.48455 0.33955
O12 -0.13417 0.25857 0.26062
O13 0.17986 0.20099 -0.18403
O14 0.01295 0.61076 0.31907
O15 0.02995 0.44388 0.33563
O16 -0.00368 -0.43511 0.33468
O17 -0.04156 0.10509 -0.02984
O18 -0.06288 0.13566 -0.06977
O19 -0.04010 -0.10345 -0.02982
O20 -0.06467 -0.13481 -0.06788
Ca1 0.03068 0.00093 -0.01260
Ca2 -0.00759 0.01483 -0.00480
Ca3 -0.03702 0.00075 0.04922
Ca4 -0.00770 -0.01435 -0.00449
Ga1 0.10233 0.04833 0.10737
Ga2 0.10031 -0.05384 0.10761
Br1 0.00700 -0.02033 0.03132
Br2 0.00635 -0.00080 -0.03166
Br3 -0.00206 0.00879 -0.02950
Br4 -0.00216 -0.01029 -0.02693
Br5 0.00688 0.01884 0.02579
Br6 0.01485 0.00020 -0.00633

strain yy -1%
stress -0.3633 -1.5409 -0.6611 -0.0440 0.0158 0.0840
ε∞ 2.454085 2.551020 2.293064 0.007156 -0.013827 -0.010436
O1 0.01740 -0.51016 0.36375
O2 -0.14264 0.26907 0.27438
O3 -0.16415 0.44728 0.31814
O4 0.25181 -0.40087 0.24731
O5 0.03215 0.46240 0.36105
O6 -0.00501 -0.45385 0.36234
O7 0.01447 0.65257 0.34662
O8 0.18529 0.19992 -0.18998
O9 -0.25205 0.40609 -0.24763
O10 0.16818 -0.45174 -0.31763
O11 -0.01597 0.50774 -0.36295
O12 0.14130 -0.26668 -0.27458
O13 -0.18594 -0.20418 0.19022
O14 -0.01411 -0.65109 -0.34708
O15 -0.03195 -0.46516 -0.35871
O16 0.00379 0.45412 -0.35618
O17 0.04646 -0.11362 0.03235
O18 0.06953 -0.14561 0.07679
O19 0.04537 0.11178 0.03174
O20 0.07158 0.14454 0.07488
Ca1 -0.03246 -0.00100 0.01213
Ca2 0.00832 -0.01521 0.00280
Ca3 0.04099 -0.00079 -0.05130
Ca4 0.00825 0.01481 0.00247
Ga1 -0.11535 -0.05549 -0.11690
Ga2 -0.11251 0.06125 -0.11712
Br1 -0.00807 0.02282 -0.03372
Br2 -0.00621 0.00100 0.03563
Br3 0.00215 -0.00984 0.03296
Br4 0.00235 0.01142 0.03022
Br5 -0.00773 -0.02116 -0.02788
Br6 -0.01522 -0.00034 0.00586

strain zz +1%
stress 0.2400 0.6111 0.8955 0.0192 -0.0434 -0.0312
ε∞ 2.437948 2.538702 2.281857 0.006876 -0.013057 -0.010550
O1 -0.00778 0.24274 -0.17646
O2 0.13679 -0.26210 -0.26321
O3 0.07915 -0.21096 -0.13752
O4 -0.08762 0.14346 -0.09078
O5 -0.01796 -0.26154 -0.21033
O6 0.00201 0.26483 -0.21170
O7 -0.00217 -0.17309 -0.09464
O8 -0.16262 -0.17561 0.17253
O9 0.08781 -0.14286 0.09165
O10 -0.08031 0.21513 0.14924
O11 0.00754 -0.24244 0.17900
O12 -0.13727 0.25982 0.26234
O13 0.16464 0.17590 -0.17350
O14 0.00340 0.17364 0.09347
O15 0.01686 0.26330 0.20676
O16 -0.00282 -0.26607 0.21152
O17 0.00892 -0.01107 -0.00152
O18 -0.03113 0.03139 -0.02150
O19 0.00851 0.01041 -0.00126
O20 -0.03197 -0.03065 -0.02010
Ca1 0.02612 -0.00085 -0.11240
Ca2 -0.01796 0.01849 -0.06462
Ca3 -0.02005 -0.00117 0.09898
Ca4 -0.01772 -0.01864 -0.06530
Ga1 0.02789 0.03975 -0.06388
Ga2 0.02882 -0.03945 -0.05885
Br1 0.00393 0.00684 0.22476
Br2 -0.00774 -0.00025 -0.05428
Br3 0.00603 0.00467 -0.05934
Br4 0.00635 -0.00353 -0.06112
Br5 0.00324 -0.00952 0.22309
Br6 0.00715 -0.00058 0.02893

strain zz -1%
stress -0.2585 -0.6550 -0.9475 -0.0219 0.0457 0.0346
ε∞ 2.456012 2.557986 2.291545 0.007076 -0.013385 -0.010687
O1 0.00809 -0.25036 0.17881
O2 -0.14420 0.27611 0.27153
O3 -0.08174 0.21803 0.13790
O4 0.08911 -0.14599 0.09123
O5 0.01869 0.27308 0.21565
O6 -0.00206 -0.27469 0.21532
O7 0.00226 0.17976 0.09684
O8 0.16742 0.18064 -0.17471
O9 -0.08944 0.14527 -0.09171
O10 0.08320 -0.22260 -0.15106
O11 -0.00789 0.25031 -0.18169
O12 0.14460 -0.27359 -0.27079
O13 -0.16947 -0.18091 0.17546
O14 -0.00356 -0.18039 -0.09524
O15 -0.01748 -0.27496 -0.21170
O16 0.00281 0.27610 -0.21540
O17 -0.00948 0.01104 0.00051
O18 0.03285 -0.03149 0.02341
O19 -0.00855 -0.01052 -0.00031
O20 0.03386 0.03070 0.02227
Ca1 -0.02727 0.00094 0.11982
Ca2 0.01866 -0.01922 0.06638
Ca3 0.02111 0.00139 -0.10648
Ca4 0.01821 0.01955 0.06715
Ga1 -0.03041 -0.04467 0.08223
Ga2 -0.03085 0.04424 0.07724
Br1 -0.00358 -0.01059 -0.24654
Br2 0.00780 0.00029 0.05584
Br3 -0.00617 -0.00476 0.06130
Br4 -0.00642 0.00347 0.06330
Br5 -0.00265 0.01332 -0.24445
Br6 -0.00743 0.00055 -0.03204

strain yz +2%
stress -0.0723 0.0214 0.0099 1.2820 -0.0607 -0.0333
ε∞ 2.447520 2.548802 2.288091 0.011981 -0.013244 -0.010127
O1 0.02175 -0.74024 0.51683
O2 0.26820 -0.51584 -0.52002
O3 0.22193 -0.59384 -0.41786
O4 0.30651 -0.50163 0.29821
O5 -0.04454 -0.67353 -0.51868
O6 -0.00618 -0.73479 0.56759
O7 -0.01189 -0.64525 -0.35218
O8 0.36748 0.39442 -0.37390
O9 -0.30443 0.50009 -0.29756
O10 -0.22029 0.59123 0.42644
O11 -0.02383 0.73775 -0.51895
O12 -0.26726 0.51522 0.51669
O13 -0.36723 -0.39309 0.37461
O14 0.01316 0.64553 0.35325
O15 0.04524 0.66827 0.52358
O16 0.00614 0.72490 -0.57124
O17 0.11858 -0.08147 -0.00732
O18 0.09332 -0.14309 0.06177
O19 -0.11459 -0.07449 0.00507
O20 -0.08708 -0.13822 -0.05673
Ca1 -0.00303 -0.04087 0.00451
Ca2 -0.04947 -0.01269 0.04381
Ca3 0.00362 0.08109 -0.00908
Ca4 0.05189 -0.01152 -0.03908
Ga1 0.05430 0.22713 0.03317
Ga2 -0.06463 0.23595 -0.04044
Br1 -0.01550 0.07927 0.01890
Br2 0.00079 -0.05357 0.00061
Br3 -0.01349 -0.05189 0.00684
Br4 0.01290 -0.05040 0.00100
Br5 0.00910 0.06148 -0.02772
Br6 -0.00142 -0.00591 -0.00216

strain yz -2%
stress 0.0441 -0.1435 -0.0725 -1.2879 0.0657 0.0424
ε∞ 2.446438 2.548056 2.285539 0.001965 -0.013198 -0.011106
O1 -0.01941 0.68206 -0.48281
O2 -0.29496 0.55556 0.56035
O3 -0.24242 0.64038 0.44428
O4 -0.28650 0.47517 -0.28751
O5 0.04942 0.73370 0.56044
O6 0.00561 0.67582 -0.52642
O7 0.01306 0.69679 0.36920
O8 -0.34307 -0.37604 0.35650
O9 0.28399 -0.47276 0.28743
O10 0.24125 -0.63799 -0.45176
O11 0.02190 -0.68000 0.48439
O12 0.29369 -0.55447 -0.55672
O13 0.34210 0.37417 -0.35739
O14 -0.01425 -0.69717 -0.37034
O15 -0.05005 -0.72918 -0.56437
O16 -0.00545 -0.66607 0.53090
O17 -0.11485 0.07544 0.00609
O18 -0.08635 0.14370 -0.05680
O19 0.11886 0.08048 -0.00676
O20 0.09419 0.13726 0.06149
Ca1 -0.00406 0.04080 0.00485
Ca2 0.05127 0.00934 -0.03898
Ca3 0.00127 -0.08123 -0.00648
Ca4 -0.05022 0.01512 0.04411
Ga1 -0.06444 -0.23352 -0.04116
Ga2 0.05499 -0.22923 0.03237
Br1 0.01392 -0.07466 -0.02502
Br2 0.00105 0.05376 0.00276
Br3 0.01283 0.05177 -0.00266
Br4 -0.01343 0.05034 0.00292
Br5 -0.01036 -0.06506 0.02340
Br6 0.00045 0.00574 0.00364

strain xz +2%
stress -0.0723 -0.0492 -0.1047 -0.0635 0.5064 -0.0582
ε∞ 2.445549 2.548624 2.286157 0.007011 -0.009994 -0.009723
O1 -0.00063 0.02098 -0.01731
O2 -0.14834 0.28919 0.28634
O3 -0.07546 0.22202 0.15176
O4 -0.17844 0.29533 -0.18111
O5 0.00105 -0.04848 -0.03766
O6 0.00538 -0.00620 0.00377
O7 -0.00035 -0.01137 -0.00371
O8 0.32466 0.36501 -0.34488
O9 0.17627 -0.29325 0.18111
O10 0.08467 -0.22320 -0.15737
O11 -0.00392 -0.02420 0.01656
O12 0.14396 -0.28671 -0.28742
O13 -0.33346 -0.36421 0.34781
O14 0.00446 0.01180 0.00571
O15 0.00923 0.05015 0.03555
O16 -0.00167 0.00552 -0.00517
O17 -0.12475 0.11019 0.02525
O18 -0.02471 0.10742 -0.07882
O19 -0.12092 -0.10910 0.02347
O20 -0.02575 -0.10862 -0.08107
Ca1 -0.02848 0.00047 0.03960
Ca2 -0.09204 -0.04839 -0.02327
Ca3 0.07207 0.00282 -0.02751
Ca4 -0.09068 0.04883 -0.02248
Ga1 0.24176 0.10148 0.04717
Ga2 0.24306 -0.10278 0.04558
Br1 0.02196 -0.00318 0.00753
Br2 -0.05032 -0.00007 -0.01374
Br3 -0.02801 -0.02561 0.01874
Br4 -0.03242 0.02511 0.01825
Br5 0.02574 -0.00012 0.00312
Br6 0.00611 -0.00078 0.02411

strain xz -2%
stress 0.0308 0.0200 0.0734 0.0628 -0.5070 0.0582
ε∞ 2.447812 2.548086 2.286843 0.007111 -0.016599 -0.011371
O1 0.00012 -0.01969 0.01674
O2 0.14682 -0.27447 -0.27468
O3 0.07714 -0.21451 -0.14944
O4 0.18157 -0.30765 0.18418
O5 -0.00204 0.04926 0.03841
O6 -0.00524 0.00752 -0.00505
O7 -0.00021 0.01389 0.00492
O8 -0.31113 -0.34249 0.33095
O9 -0.17960 0.30560 -0.18502
O10 -0.08487 0.21593 0.15329
O11 0.00422 0.02294 -0.01529
O12 -0.14197 0.27206 0.27603
O13 0.32026 0.34157 -0.33256
O14 -0.00424 -0.01442 -0.00738
O15 -0.00807 -0.05069 -0.03639
O16 0.00143 -0.00668 0.00648
O17 0.12090 -0.10725 -0.02681
O18 0.02097 -0.11170 0.07230
O19 0.11815 0.10631 -0.02588
O20 0.02236 0.11290 0.07479
Ca1 0.02955 -0.00050 -0.02969
Ca2 0.09592 0.04691 0.03270
Ca3 -0.07494 -0.00234 0.02635
Ca4 0.09431 -0.04718 0.03198
Ga1 -0.23881 -0.09928 -0.05508
Ga2 -0.23912 0.10007 -0.05377
Br1 -0.02144 0.00325 -0.00789
Br2 0.05252 0.00011 0.01733
Br3 0.02749 0.02561 -0.01480
Br4 0.03197 -0.02504 -0.01374
Br5 -0.02488 -0.00070 -0.00468
Br6 -0.00908 0.00069 -0.02832

strain xy +2%
stress -0.0257 -0.1831 -0.0784 -0.0368 -0.0595 0.7236
ε∞ 2.446641 2.548048 2.286104 0.007380 -0.013056 -0.006680
O1 -0.00031 -0.03086 0.01993
O2 -0.14096 0.28453 0.29050
O3 -0.12705 0.32535 0.23841
O4 0.30990 -0.50382 0.30591
O5 -0.01591 -0.06177 -0.04600
O6 0.00241 0.01153 -0.00679
O7 -0.00442 -0.02801 -0.01206
O8 -0.33418 -0.35864 0.33999
O9 -0.29945 0.50458 -0.30407
O10 0.11907 -0.33619 -0.23931
O11 -0.00573 0.02917 -0.02064
O12 0.15069 -0.28242 -0.28901
O13 0.32736 0.35846 -0.33981
O14 0.00481 0.02609 0.01275
O15 0.00686 0.06064 0.04767
O16 -0.00324 -0.00886 0.00627
O17 -0.00913 -0.07638 0.09961
O18 0.05946 -0.14301 0.08984
O19 0.01216 -0.06442 -0.09177
O20 -0.05575 -0.13218 -0.08714
Ca1 -0.00126 0.05437 0.00286
Ca2 -0.01016 -0.01182 -0.04380
Ca3 0.00001 -0.05557 0.00167
Ca4 0.01266 -0.01175 0.05067
Ga1 -0.16027 0.19613 0.05193
Ga2 0.15305 0.18585 -0.06823
Br1 0.00630 0.01320 -0.02070
Br2 0.00049 0.00403 -0.00035
Br3 -0.00613 -0.00143 -0.01338
Br4 0.00551 -0.00260 0.01107
Br5 0.00388 0.01433 0.01466
Br6 -0.00066 0.04148 -0.00076

strain xy -2%
stress -0.0161 0.1399 0.0533 0.0387 0.0569 -0.7225
ε∞ 2.447657 2.549066 2.287287 0.006583 -0.013409 -0.014557
O1 -0.00039 0.03454 -0.02220
O2 0.13928 -0.27358 -0.27597
O3 0.12924 -0.31387 -0.22949
O4 -0.29920 0.47584 -0.28508
O5 0.01475 0.06131 0.04539
O6 -0.00254 -0.00829 0.00447
O7 0.00422 0.02640 0.01100
O8 0.34923 0.37670 -0.36387
O9 0.28848 -0.47676 0.28377
O10 -0.12060 0.32499 0.22937
O11 0.00609 -0.03239 0.02294
O12 -0.14904 0.27071 0.27440
O13 -0.34142 -0.37618 0.36314
O14 -0.00431 -0.02439 -0.01153
O15 -0.00540 -0.06003 -0.04711
O16 0.00271 0.00586 -0.00414
O17 0.00994 0.06701 -0.09102
O18 -0.05400 0.12855 -0.08642
O19 -0.01137 0.07330 0.09980
O20 0.06185 0.14689 0.09101
Ca1 -0.00159 -0.05431 0.00256
Ca2 0.01314 0.01188 0.05028
Ca3 0.00084 0.05588 -0.00074
Ca4 -0.00994 0.01173 -0.04420
Ga1 0.15182 -0.19041 -0.07008
Ga2 -0.16037 -0.19163 0.05038
Br1 -0.00674 -0.01331 0.01889
Br2 -0.00164 -0.00396 -0.00047
Br3 0.00686 0.00136 0.01289
Br4 -0.00465 0.00259 -0.01161
Br5 -0.00436 -0.01484 -0.01582
Br6 -0.00085 -0.04157 -0.00060
```

For the strain xx, ε∞ xx has the slope (2.440843 − 2.453214)/0.02 = -0.6185. The slope of the inverse is −ε∞⁻¹ (slope) ε∞⁻¹. Here and for the indices, ε∞ is the unstrained one of the permittivity's run, from a mesh of 4×3×2, whose xx, yy, zz, yz, xz and xy are 2.4542, 2.5554, 2.2918, 0.0055, -0.0134, -0.0123. With the light's pairs xx, yy, zz, yz, xz and xy as rows and the strains as columns, and averaged over the symmetry, p with the atoms held is:

```
 0.103   0.118   0.150  -0.005   0.009   0.004
 0.151   0.041   0.148  -0.003  -0.002   0.004
 0.182   0.122   0.092  -0.012   0.003   0.006
-0.005   0.003   0.001  -0.043   0.000  -0.004
 0.008  -0.009  -0.002   0.000  -0.029  -0.001
 0.000   0.004   0.000  -0.004  -0.006  -0.031
```

The strain's forces shift the atoms by the inverse of the force constants times those forces, and the Raman tensors turn the shifts into a further change of ε∞, 4π/V times their product. That adds:

```
 0.047   0.085   0.100   0.007  -0.005   0.000
 0.034   0.140   0.116  -0.034  -0.014   0.014
 0.104   0.093   0.270   0.061   0.030  -0.045
 0.024  -0.010  -0.021   0.060   0.003  -0.017
-0.001   0.004  -0.003   0.005   0.005   0.002
 0.018  -0.020  -0.022   0.001   0.019  -0.003
```

So the whole tensor is:

```
 0.150   0.203   0.250   0.002   0.004   0.004
 0.185   0.182   0.264  -0.036  -0.016   0.017
 0.286   0.215   0.362   0.049   0.033  -0.039
 0.019  -0.007  -0.020   0.017   0.003  -0.021
 0.007  -0.005  -0.005   0.004  -0.024   0.000
 0.018  -0.016  -0.022  -0.003   0.012  -0.035
```

The strain xx was repeated from a mesh of 4×3×2, which returned these values of ε∞ for its two senses:

```
2.447961 2.545582 2.282306 0.005699 -0.013795 -0.012190
2.460775 2.565494 2.301488 0.005215 -0.013067 -0.012430
```

Its largest entry is p₃₃ = 0.362. The tests of the frequencies move the ions' part by up to 0.0004, and an error of 1% in every Raman tensor, half of the largest change that the finer mesh made in a tensor's square, by up to 0.0031. That repeat moves its column by up to 0.0037. In quadrature, and rounded up, that is ±0.005. The cutoff and the size of the strains weren't tested.

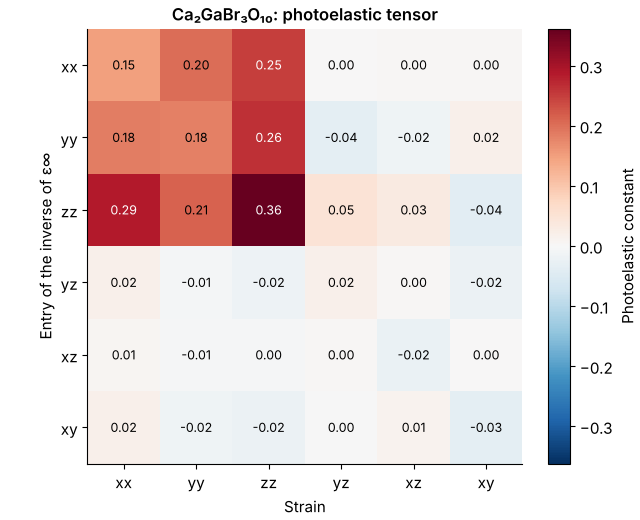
The photoelastic constants of polymorph S15 of Ca2GaBr3O10, with the atoms free: the change of each entry of the inverse of ε∞ for each strain.

The same stresses and forces give the elastic constants in GPa, with the atoms free:

```
52.6  17.6   5.6  -0.9  -1.0   0.2
17.6  48.7   6.1   1.0   0.3  -0.1
 5.6   6.1  10.0   0.3   0.5   0.1
-0.9   1.0   0.3   6.0   0.3  -0.4
-1.0   0.3   0.5   0.3   3.5  -0.4
 0.2  -0.1   0.1  -0.4  -0.4  14.7
```

Their inverse gives the strains for a pressure of 1 GPa as -0.6575, -0.6588, -9.3220, 0.4159, 1.2535, 0.1080%. Through p, ε∞ then changes by 0.15409, 0.17867 and 0.19144 along x, y and z, and over 2n that is 0.04918, 0.05589 and 0.06323 in the index for each GPa.

Sound bends light in proportion to n⁶p²/ρv³. The density ρ is 2842 kg/m³, and the speed v of a compression along each axis, taken as √(C/ρ) with that axis's own constant, is 4301, 4141 and 1874 m/s. With the light's polarisation as rows and the sound's direction as columns, the figures in 10⁻¹⁵ s³/kg are:

```
 1.47   3.01  49.36
 2.52   2.73  62.09
 4.35   2.75  84.24
```

That leaves out the coupling to shear waves along an axis of low symmetry.

The error bars are numerical, and rounded up. They leave out the functional's own error, which is usually the larger, and all effects of temperature.

```
Our DFT code, r²SCAN+rVV10 with spin, the stress and forces of a strained cell: 32 atoms (P1 at rest), 5×4×2 k-points, 500 eV, 22 s (median of 12 runs) on one NVIDIA H100 GPU
Our DFT code, HSE06 with spin, ε∞ of a strained cell: 32 atoms (P1 at rest), 3×2×1 k-points, 500 eV, 74 s (median of 19 runs) on one NVIDIA H100 GPU
Our DFT code, HSE06 with spin, ε∞ of a strained cell, from a finer mesh: 32 atoms (P1 at rest), 4×3×2 k-points, 500 eV, 4.2 min (median of 4 runs) on one NVIDIA H100 GPU
```
